# Thermal conductivity of the lattice: NiH2BrN, polymorph S53

The DFT runs are in VASP (r²SCAN+rVV10).

The nominal charges in NiH2BrN are Ni +2, H +1, Br -1 and N -3.

The phonons here are calculated in the learned interatomic potential that was used for the structure search.

Phonons carry heat in two ways. Each mode travels as a particle until it is scattered, which gives κ = Σ c·v·v·τ/V from its heat capacity c, group velocity v and lifetime τ. Where branches lie closer together than their widths, heat also passes between them like a wave. That second part, the coherence, comes from the terms of the Green–Kubo formula that join two different branches at one wave vector, each weighted by a Lorentzian of their difference in frequency with the sum of their widths. It is negligible in simple crystals, but its share grows with temperature, and it can dominate in large or soft cells. Both need the modes' widths, and so the cubic part of the energy.

## Polymorph S53

The structure (20 atoms in the primitive cell) is at rest in the potential, and its harmonic constants come from a supercell of 3080 atoms.

### How anharmonic it is

Six supercells were drawn at each temperature from the harmonic phonons' own distribution of displacements, with zero-point motion and without modes under 0.3 THz. The measure is the rms of the force that the harmonic constants miss, over the rms of the whole force. The test's supercell is smaller than the phonons', and has harmonic constants of its own. Perturbation theory is taken here to be rough where that passes 0.4.

| T (K) | All atoms | H | N | Ni | Br |
| --- | --- | --- | --- | --- | --- |
| 100 | 0.435 | 0.440 | 0.439 | 0.198 | 0.262 |
| 300 | 0.503 | 0.519 | 0.499 | 0.321 | 0.470 |
| 600 | 0.618 | 0.655 | 0.590 | 0.506 | 0.620 |

### Third-order force constants

Each atom of the primitive cell was moved by ±0.03 Å along each axis, together with each atom within 5.24 Å of it, in a supercell of 160 atoms. That took 34,128 supercells. From the force F on a third atom, Φ = −[F(+,+) − F(+,−) − F(−,+) + F(−,−)]/(4h²), where h is the step. The constants were kept for the 21,836 ordered sets of three atoms, the first in the primitive cell, that all lie within that range of one another. They should not depend on the order of the three, and averaging over the orders changed them by 0.25%. They should also sum to zero over any one atom, since moving the whole crystal costs nothing. The cut-off breaks that rule slightly, and restoring it changed them by 0.12%.

### Widths

A mode decays into two others, or merges with one, at a rate given by the golden rule, and its width is that rate over 2π. The sum runs over a mesh of 300 wave vectors, of which 42 are distinct, with tetrahedra for the conservation of energy. Natural isotopes add a width that doesn't depend on temperature. Widths here are full widths in THz, and a lifetime is τ = 1/(2π × width). These are the optical modes at Γ. The rule fails for a mode that is wider than its frequency, and overstates the isotopes' width in a flat branch. Modes within 0.005 THz, as those are that symmetry makes equal, share their mean width. No separate long-range electric term is added to the phonons, so the splitting of longitudinal from transverse optical modes is missing at Γ and rough near it.

| Mode | THz | Width at 100 K | 300 K | 600 K | From isotopes | Lifetime at 300 K (ps) |
| --- | --- | --- | --- | --- | --- | --- |
| 4 | 1.69 | 0.0206 | 0.0756 | 0.1548 | 0.0002 | 2.10 |
| 5 | 1.69 | 0.0206 | 0.0756 | 0.1548 | 0.0002 | 2.10 |
| 6 | 1.73 | 0.0673 | 0.2340 | 0.4749 | 0.0013 | 0.676 |
| 7 | 2.38 | 0.0606 | 0.2084 | 0.4228 | 0.0029 | 0.753 |
| 8 | 2.38 | 0.0606 | 0.2084 | 0.4228 | 0.0029 | 0.753 |
| 9 | 2.57 | 0.0510 | 0.1794 | 0.3653 | 0.0021 | 0.877 |
| 10 | 2.57 | 0.0510 | 0.1794 | 0.3653 | 0.0021 | 0.877 |
| 11 | 2.96 | 0.0825 | 0.2830 | 0.5738 | 0.0032 | 0.556 |
| 12 | 2.97 | 0.0481 | 0.1598 | 0.3243 | 0.0007 | 0.992 |
| 13 | 3.10 | 0.0471 | 0.1629 | 0.3329 | 0.0012 | 0.970 |
| 14 | 3.11 | 0.0313 | 0.1070 | 0.2176 | 0.0009 | 1.48 |
| 15 | 3.11 | 0.0313 | 0.1070 | 0.2176 | 0.0009 | 1.48 |
| 16 | 3.61 | 0.0999 | 0.3067 | 0.6152 | 0.0074 | 0.507 |
| 17 | 3.72 | 0.0596 | 0.1788 | 0.3578 | 0.0013 | 0.884 |
| 18 | 3.72 | 0.0596 | 0.1788 | 0.3578 | 0.0013 | 0.884 |
| 19 | 4.02 | 0.1160 | 0.3267 | 0.6493 | 0.0115 | 0.471 |
| 20 | 4.05 | 0.1370 | 0.3893 | 0.7747 | 0.0079 | 0.401 |
| 21 | 4.13 | 0.0254 | 0.0848 | 0.1715 | 0.0001 | 1.88 |
| 22 | 4.67 | 0.0392 | 0.1151 | 0.2300 | 0.0084 | 1.29 |
| 23 | 5.10 | 0.0225 | 0.0636 | 0.1264 | 0.0115 | 2.12 |
| 24 | 5.10 | 0.0225 | 0.0636 | 0.1264 | 0.0115 | 2.12 |
| 25 | 5.73 | 0.0725 | 0.1951 | 0.3858 | 0.0002 | 0.815 |
| 26 | 5.77 | 0.2911 | 0.7736 | 1.5282 | 0.0018 | 0.205 |
| 27 | 6.90 | 0.0419 | 0.1083 | 0.2135 | 0.0005 | 1.46 |
| 28 | 6.91 | 0.0482 | 0.1248 | 0.2462 | 0.0005 | 1.27 |
| 29 | 14.32 | 0.0087 | 0.0400 | 0.0852 | 0.0244 | 2.47 |
| 30 | 14.33 | 0.0098 | 0.0447 | 0.0950 | 0.0229 | 2.35 |
| 31 | 14.71 | 0.0061 | 0.0268 | 0.0566 | 0.0205 | 3.37 |
| 32 | 15.13 | 0.0141 | 0.0599 | 0.1263 | 0.0000 | 2.66 |
| 33 | 16.15 | 0.0157 | 0.0569 | 0.1177 | 0.0000 | 2.79 |
| 34 | 16.49 | 0.0106 | 0.0260 | 0.0505 | 0.0092 | 4.53 |
| 35 | 16.79 | 0.0288 | 0.0683 | 0.1319 | 0.0261 | 1.69 |
| 36 | 17.00 | 0.0189 | 0.0443 | 0.0853 | 0.0125 | 2.80 |
| 37 | 17.00 | 0.0189 | 0.0443 | 0.0853 | 0.0125 | 2.80 |
| 38 | 18.19 | 0.0210 | 0.0514 | 0.1004 | 0.0032 | 2.92 |
| 39 | 18.20 | 0.0170 | 0.0405 | 0.0789 | 0.0027 | 3.68 |
| 40 | 18.25 | 0.0338 | 0.0753 | 0.1437 | 0.0009 | 2.09 |
| 41 | 24.02 | 0.0493 | 0.2475 | 1.0682 | 0.0084 | 0.622 |
| 42 | 24.04 | 0.0553 | 0.2629 | 1.0129 | 0.0103 | 0.583 |
| 43 | 24.32 | 0.0107 | 0.1235 | 0.6676 | 0.0437 | 0.952 |
| 44 | 25.74 | 0.0197 | 0.0566 | 0.1130 | 0.0082 | 2.45 |
| 45 | 26.51 | 0.0659 | 0.1437 | 0.2690 | 0.0597 | 0.782 |
| 46 | 26.64 | 0.0172 | 0.0367 | 0.0684 | 0.0213 | 2.74 |
| 47 | 26.66 | 0.0165 | 0.0359 | 0.0672 | 0.0244 | 2.64 |
| 48 | 27.02 | 0.1041 | 0.2143 | 0.3957 | 0.0110 | 0.706 |
| 49 | 46.98 | 0.0005 | 0.0019 | 0.0041 | 0.1081 | 1.45 |
| 50 | 46.99 | 0.0005 | 0.0019 | 0.0039 | 0.0953 | 1.64 |
| 51 | 48.49 | 2.7224 | 2.8427 | 3.6499 | 0.1837 | 0.0526 |
| 52 | 48.87 | 3.0372 | 3.1665 | 4.0512 | 0.0000 | 0.0503 |
| 53 | 103.84 | 0.0160 | 0.0685 | 0.1489 | the rule fails | none |
| 54 | 103.89 | 0.0185 | 0.0785 | 0.1705 | the rule fails | none |
| 55 | 103.93 | 0.0232 | 0.0979 | 0.2122 | the rule fails | none |
| 56 | 103.93 | 0.0232 | 0.0979 | 0.2122 | the rule fails | none |
| 57 | 105.83 | 0.0542 | 0.1233 | 0.2291 | the rule fails | none |
| 58 | 105.83 | 0.0542 | 0.1233 | 0.2291 | the rule fails | none |
| 59 | 105.89 | 0.0613 | 0.1389 | 0.2578 | the rule fails | none |
| 60 | 105.99 | 0.0377 | 0.0846 | 0.1566 | the rule fails | none |

Over the whole mesh at 300 K, with the branches numbered by frequency and the means weighted by heat capacity:

| Branch | Mean THz | Heat capacity (kJ/(m³ K)) | Mean speed (km/s) | Mean width (THz) | Particle conductivity (mW/(m K)) |
| --- | --- | --- | --- | --- | --- |
| 1 | 1.25 | 55.2 | 1.536 | 0.0827 | 147.9 |
| 2 | 1.47 | 55.1 | 1.435 | 0.0960 | 173.7 |
| 3 | 1.74 | 55.0 | 0.933 | 0.1258 | 94.3 |
| 4 | 1.95 | 55.1 | 0.549 | 0.1441 | 14.3 |
| 5 | 2.14 | 55.0 | 0.667 | 0.1486 | 26.3 |
| 6 | 2.25 | 55.0 | 0.845 | 0.1240 | 37.0 |
| 7 | 2.42 | 54.9 | 0.420 | 0.1478 | 5.4 |
| 8 | 2.47 | 54.8 | 0.431 | 0.1429 | 5.3 |
| 9 | 2.58 | 54.8 | 0.598 | 0.1448 | 15.8 |
| 10 | 2.69 | 54.7 | 0.380 | 0.1452 | 4.6 |
| 11 | 2.84 | 54.6 | 0.557 | 0.1355 | 10.1 |
| 12 | 3.01 | 54.5 | 0.448 | 0.1474 | 8.0 |
| 13 | 3.17 | 54.4 | 0.437 | 0.1333 | 6.5 |
| 14 | 3.30 | 54.3 | 0.450 | 0.1647 | 5.0 |
| 15 | 3.40 | 54.2 | 0.349 | 0.1363 | 3.4 |
| 16 | 3.63 | 54.0 | 0.340 | 0.2488 | 2.7 |
| 17 | 3.75 | 53.9 | 0.502 | 0.2203 | 5.6 |
| 18 | 3.99 | 53.7 | 0.599 | 0.2458 | 11.4 |
| 19 | 4.10 | 53.6 | 0.412 | 0.3332 | 2.4 |
| 20 | 4.32 | 53.4 | 0.738 | 0.3865 | 5.2 |
| 21 | 4.62 | 53.1 | 0.446 | 0.2407 | 7.1 |
| 22 | 4.92 | 52.8 | 0.587 | 0.3248 | 8.9 |
| 23 | 5.10 | 52.6 | 0.373 | 0.2892 | 2.5 |
| 24 | 5.17 | 52.5 | 0.508 | 0.2454 | 5.1 |
| 25 | 5.43 | 52.2 | 0.772 | 0.4467 | 6.2 |
| 26 | 5.74 | 51.8 | 1.234 | 0.3266 | 32.9 |
| 27 | 6.38 | 51.0 | 1.139 | 0.1401 | 28.8 |
| 28 | 6.90 | 50.2 | 0.992 | 0.1541 | 20.8 |
| 29 | 14.33 | 36.5 | 0.056 | 0.0750 | 0.1 |
| 30 | 14.37 | 36.4 | 0.094 | 0.0687 | 0.3 |
| 31 | 14.72 | 35.7 | 0.150 | 0.0357 | 1.8 |
| 32 | 14.94 | 35.2 | 0.201 | 0.0548 | 1.8 |
| 33 | 16.48 | 32.1 | 0.462 | 0.0680 | 8.5 |
| 34 | 16.58 | 31.9 | 0.204 | 0.0775 | 1.4 |
| 35 | 16.75 | 31.5 | 0.417 | 0.0886 | 4.2 |
| 36 | 16.91 | 31.2 | 0.291 | 0.1030 | 2.1 |
| 37 | 17.06 | 30.9 | 0.421 | 0.0756 | 7.1 |
| 38 | 17.40 | 30.2 | 1.049 | 0.0701 | 33.3 |
| 39 | 17.84 | 29.3 | 1.103 | 0.0592 | 37.6 |
| 40 | 18.62 | 27.8 | 0.684 | 0.0898 | 9.2 |
| 41 | 23.76 | 18.8 | 0.858 | 0.2588 | 3.2 |
| 42 | 24.31 | 17.9 | 0.823 | 0.1989 | 3.7 |
| 43 | 24.62 | 17.4 | 0.957 | 0.1336 | 7.3 |
| 44 | 25.32 | 16.4 | 1.617 | 0.0682 | 37.8 |
| 45 | 26.08 | 15.4 | 0.587 | 0.0886 | 4.4 |
| 46 | 26.47 | 14.9 | 0.475 | 0.1049 | 1.9 |
| 47 | 26.71 | 14.5 | 0.758 | 0.1155 | 4.6 |
| 48 | 27.30 | 13.8 | 1.098 | 0.1327 | 7.8 |
| 49 | 47.17 | 1.7 | 1.070 | 0.3527 | 0.8 |
| 50 | 47.36 | 1.6 | 1.018 | 0.9741 | 0.2 |
| 51 | 48.23 | 1.5 | 1.150 | 2.9205 | 0.0 |
| 52 | 48.40 | 1.4 | 1.162 | 2.9303 | 0.0 |
| 53 | 103.85 | 0.0 | 0.055 | the rule fails | 0.0 |
| 54 | 103.87 | 0.0 | 0.071 | the rule fails | 0.0 |
| 55 | 103.90 | 0.0 | 0.061 | the rule fails | 0.0 |
| 56 | 103.97 | 0.0 | 0.126 | the rule fails | 0.0 |
| 57 | 105.84 | 0.0 | 0.039 | the rule fails | 0.0 |
| 58 | 105.86 | 0.0 | 0.047 | the rule fails | 0.0 |
| 59 | 105.88 | 0.0 | 0.037 | the rule fails | 0.0 |
| 60 | 105.96 | 0.0 | 0.077 | the rule fails | 0.0 |

The heat capacity comes to 2.03 MJ/(m³ K), and the last column to 0.876 W/(m K). The mean mode moves at 0.63 km/s and has a width of 0.18 THz, against a mean spacing between branches of 106.00/60 = 1.8 THz. Weighted by the particle conductivity, the median speed is 1.66 km/s, the median lifetime 2.5 ps and the median mean free path 3.9 nm.

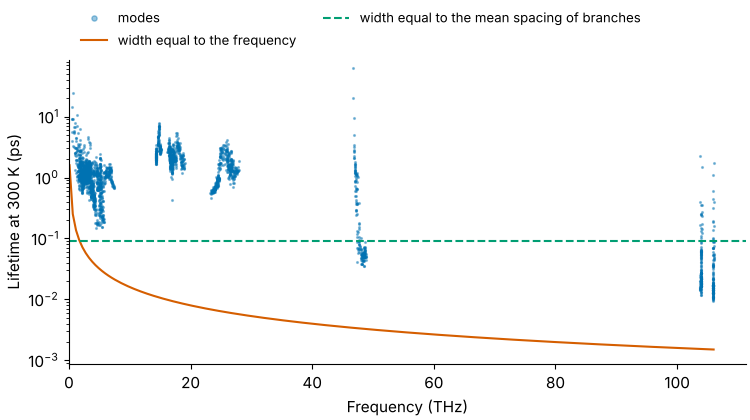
The lifetimes at 300 K of 2,500 modes of S53, picked at random from the mesh's distinct wave vectors. Modes below the dashed line overlap their neighbours, as do some above it where branches crowd. Below the solid line a mode would hardly oscillate, and none of those drawn lies there. The short lifetimes in flat branches from 103.8 THz up are probably artefacts of the rule for isotopes, which fails there.

### The conductivity

Conductivities are in W/(m K). x, y and z are the Cartesian axes in which the conventional cell's unit vectors are a = (1.000, 0.000, 0.000), b = (0.000, 1.000, 0.000), c = (0.000, 0.000, 1.000).

| T (K) | xx | yy | zz | yz | xz | xy | Mean as particles | Mean between branches | Mean in total | Width ÷ frequency, capped at 100%, mean by heat capacity |
| --- | --- | --- | --- | --- | --- | --- | --- | --- | --- | --- |
| 50 | 5.410 | 5.410 | 3.662 | 0.000 | 0.000 | 0.000 | 4.740 | 0.087 | 4.827 | 0.8% |
| 100 | 2.407 | 2.407 | 1.949 | 0.000 | 0.000 | 0.000 | 2.077 | 0.177 | 2.254 | 1.8% |
| 150 | 1.696 | 1.696 | 1.568 | 0.000 | 0.000 | 0.000 | 1.428 | 0.225 | 1.653 | 2.6% |
| 200 | 1.401 | 1.401 | 1.408 | 0.000 | 0.000 | 0.000 | 1.145 | 0.259 | 1.403 | 3.3% |
| 300 | 1.145 | 1.145 | 1.261 | 0.000 | 0.000 | 0.000 | 0.876 | 0.308 | 1.184 | 4.3% |
| 400 | 1.015 | 1.015 | 1.175 | 0.000 | 0.000 | 0.000 | 0.725 | 0.344 | 1.068 | 5.4% |
| 500 | 0.927 | 0.927 | 1.115 | 0.000 | 0.000 | 0.000 | 0.620 | 0.370 | 0.990 | 6.4% |
| 600 | 0.862 | 0.862 | 1.071 | 0.000 | 0.000 | 0.000 | 0.541 | 0.391 | 0.932 | 7.5% |
| 750 | 0.792 | 0.792 | 1.026 | 0.000 | 0.000 | 0.000 | 0.454 | 0.415 | 0.870 | 9.1% |
| 900 | 0.741 | 0.741 | 0.996 | 0.000 | 0.000 | 0.000 | 0.392 | 0.435 | 0.826 | 10.7% |

At 300 K the principal values are 1.15, 1.15 and 1.26, and the terms between branches give 26% of the mean. From 300 to 600 K the mean goes as T to the power −0.35, where particles with a classical heat capacity would give −1. The value at 50 K hangs on few modes, and is the least sure.

With the heat capacity C, the mean conductivity gives the diffusivity κ/C, which sets how fast a change of temperature spreads, and the effusivity √(κC), which sets how much heat a surface takes up.

| T (K) | κ (W/(m K)) | C (MJ/(m³ K)) | Diffusivity (mm²/s) | Effusivity (W √s/(m² K)) |
| --- | --- | --- | --- | --- |
| 100 | 2.25 | 1.22 | 1.85 | 1660 |
| 300 | 1.18 | 2.03 | 0.583 | 1550 |
| 600 | 0.932 | 2.52 | 0.370 | 1530 |

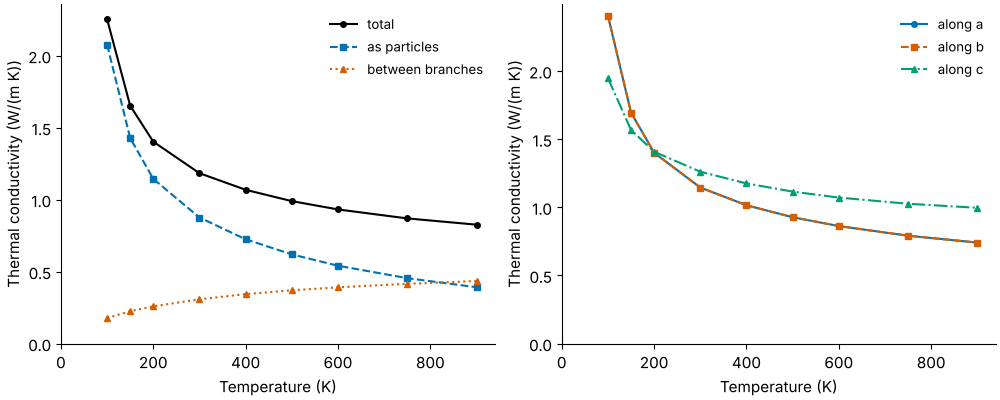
The lattice's thermal conductivity of S53, from the first run (on a mesh, with Lorentzian lines), as the mean over directions with its two parts (left), and in total along the conventional cell's axes (right).

### Which phonons carry it

| Frequency (THz) | Particle conductivity at 300 K (mW/(m K)) |
| --- | --- |
| 0.00 to 5.30 | 609.5 |
| 5.30 to 10.60 | 87.7 |
| 10.60 to 15.90 | 4.0 |
| 15.90 to 21.20 | 103.2 |
| 21.20 to 26.50 | 57.8 |
| 26.50 to 31.80 | 12.8 |
| 31.80 to 37.10 | 0.0 |
| 37.10 to 42.40 | 0.0 |
| 42.40 to 47.70 | 0.9 |
| 47.70 to 53.01 | 0.1 |
| 53.01 to 58.31 | 0.0 |
| 58.31 to 63.61 | 0.0 |
| 63.61 to 68.91 | 0.0 |
| 68.91 to 74.21 | 0.0 |
| 74.21 to 79.51 | 0.0 |
| 79.51 to 84.81 | 0.0 |
| 84.81 to 90.11 | 0.0 |
| 90.11 to 95.41 | 0.0 |
| 95.41 to 100.71 | 0.0 |
| 100.71 to 106.01 | 0.0 |

| Mean free path up to (nm) | Share of the particle conductivity |
| --- | --- |
| 0.24 | 0.7% |
| 0.48 | 3.0% |
| 0.96 | 11.3% |
| 1.9 | 29.6% |
| 3.9 | 49.7% |
| 7.7 | 71.8% |
| 15 | 81.2% |
| 31 | 95.4% |
| 62 | 95.4% |

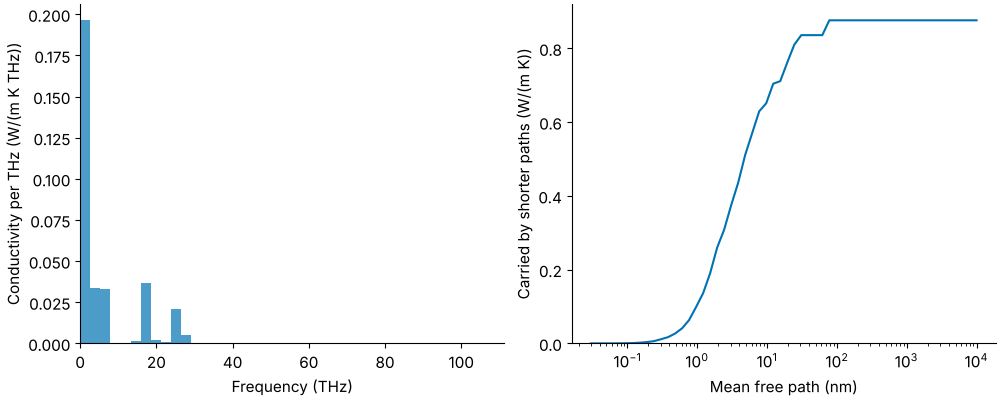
Which phonons of S53 carry the particle part of the conductivity at 300 K, by frequency (left) and accumulated over mean free path (right). Half of it comes from under 2.0 THz, and half from paths shorter than 3.9 nm.

Walls a distance L apart add a rate of about v/L to each mode. This is the mean conductivity with them, taking the terms between branches as unchanged, beside that of an isotopically pure crystal.

| T (K) | Large crystal | L = 10 nm | L = 30 nm | L = 100 nm | L = 1,000 nm | No isotopes |
| --- | --- | --- | --- | --- | --- | --- |
| 100 | 2.25 | 0.973 | 1.39 | 1.79 | 2.18 | 2.28 |
| 300 | 1.18 | 0.891 | 1.03 | 1.12 | 1.18 | 1.23 |
| 600 | 0.932 | 0.819 | 0.881 | 0.913 | 0.930 | 0.995 |

### Convergence

At 300 K, as means over directions in W/(m K):

| Run | Wave vectors | Range of the constants (Å) | As particles | Between branches | Total |
| --- | --- | --- | --- | --- | --- |
| Main | 300 | 5.24 | 0.876 | 0.308 | 1.184 |
| Coarser mesh | 128 | 5.24 | 0.810 | 0.321 | 1.131 |
| Coarser mesh and shorter range | 128 | 4.27 | 0.902 | 0.321 | 1.223 |

The bar below also uses the test against r²SCAN+rVV10 that was made for the thermal expansion, in which the potential's harmonic forces were 1.02 times DFT's, and its anharmonic ones 1.01 times.

The runs' differences give an error bar on the mean at 300 K. Where the finer mesh gives more, what a mesh misses is taken to go as its spacing. The particle part goes as the harmonic constants to the power 3.5, over the square of the cubic ones, and the coherence roughly as the root of the harmonic ones. Scaling each set to match DFT's forces gives the last two rows.

| Source | Arithmetic | Change (W/(m K)) |
| --- | --- | --- |
| Mesh, carried on to an endless one | (1.184 − 1.131)/(∛(300/128) − 1) | 0.161 |
| Range of the constants | 1.223 − 1.131 | 0.092 |
| The potential against DFT, in the particle part | 0.876 × (1.01²/1.02^3.5 − 1) | −0.042 |
| The potential against DFT, in the coherence | 0.308 × (1/√1.02 − 1) | −0.003 |

The root of the sum of their squares is 0.190 W/(m K).

A finite mesh misses the longest sound waves, and relaxation times treat collisions that keep the crystal momentum as if they resisted the flow. Both tend to make the value too low, and leaving out four-phonon scattering and defects makes it too high.

## The polymorph's values

At 300 K the mean is 1.18 ± 0.19 W/(m K). That bar is the mean's alone, and covers the mesh and the range of the third-order constants, and the potential's difference from DFT. It doesn't cover the harmonic supercell's size, four-phonon scattering, the shift of frequencies with temperature or defects, which may matter more.

At 300 K S53 conducts 1.15, 1.15 and 1.26 W/(m K) along its conventional axes a, b and c. Half of its particle part comes from mean free paths under 3.9 nm, and grains of 30 nm would bring the mean down to 1.03 W/(m K).

The potential has no spins, so magnetic order, its heat capacity and its coupling to the lattice are left out. In S53 44% of the rms force at 100 K isn't harmonic, so its values at that temperature and above are rough. No separate long-range electric term is added to the phonons, so the splitting of longitudinal from transverse optical modes is missing at Γ and rough near it. The values are for a perfect crystal, and assume that the phase survives at each temperature.




Further known sources of error: the mesh of k-points or wave vectors; the Lorentzian lines, which overstate the terms between branches.